# The orderings of Na4MnSiPt2Pb4CSeF36 on framework F1

The nominal charges in Na4MnSiPt2Pb4CSeF36 are Na +1, Mn +4, Si +4, Pt +4, Pb +2, C +4, Se +4 and F -1. This lists ways in which its elements can be arranged on one framework, each relaxed, atoms and cell together. These energies come from a learned interatomic potential, not from DFT, and are for static structures at zero pressure.

Framework F1 was taken from state S1. In its cell of 50 atoms, C, Si, Mn, Se and Pt share sites and Na and Pb share sites, which gives 25200 arrangements. With the shared sites taken as alike it has space group P1, and 1 symmetry operations map the cell on itself. 1667 distinct ones were relaxed. A lattice cluster expansion proposed most of them, by importance sampling, but every energy is the potential's own. In 773 the atoms left the framework as they relaxed.

The mean cell, in Å and degrees: a 7.931, b 9.942, c 10.765, α 110.2, β 106.8, γ 103.4
Its other atoms, in fractional coordinates:
F 0.298 0.003 0.294
F 0.862 0.513 0.599
F 0.435 0.456 0.200
F 0.517 0.847 0.879
F 0.847 0.108 0.182
F 0.747 0.161 0.418
F 0.670 0.992 0.516
F 0.128 0.725 0.577
F 0.590 0.571 0.044
F 0.798 0.710 0.780
F 0.381 0.010 0.816
F 0.418 0.043 0.116
F 0.676 0.660 0.523
F 0.827 0.896 0.346
F 0.248 0.649 0.361
F 0.449 0.805 0.167
F 0.964 0.363 0.131
F 0.575 0.312 0.027
F 0.943 0.256 0.675
F 0.530 0.882 0.675
F 0.064 0.432 0.425
F 0.656 0.418 0.714
F 0.226 0.476 0.973
F 0.068 0.955 0.057
F 0.050 0.719 0.106
F 0.196 0.203 0.963
F 0.917 0.628 0.326
F 0.779 0.028 0.898
F 0.512 0.361 0.451
F 0.102 0.195 0.511
F 0.654 0.179 0.790
F 0.182 0.761 0.915
F 0.353 0.334 0.804
F 0.011 0.020 0.624
F 0.456 0.562 0.637
F 0.200 0.875 0.462
The shared sites:
1 0.127 0.701 0.436
2 0.043 0.930 0.803
3 0.741 0.858 0.108
4 0.559 0.725 0.351
5 0.473 0.156 0.568
6 0.660 0.542 0.617
7 0.894 0.096 0.522
8 0.569 0.985 0.834
9 0.396 0.390 0.999
10 0.251 0.882 0.111
11 0.878 0.429 0.960
12 0.173 0.483 0.678
13 0.742 0.296 0.269
14 0.146 0.257 0.224

Each line gives the elements on the shared sites in that order, the space group before relaxing if it isn't P1, the number of arrangements that symmetry makes the same as this one, the relaxed volume in Å³/atom, and the energy in meV per atom above the lowest state of Na4MnSiPt2Pb4CSeF36 that the search found. These are the 100 lowest of the 1667, in no order.

C Na Na Na Pb Pt Si Se Mn Pt Pb Na Pb Pb, ×1, 13.97, +5.9
C Pb Na Na Na Pt Si Se Mn Pt Na Pb Pb Pb, ×1, 13.95, +7.2
C Na Na Na Pb Pt Mn Se Si Pt Pb Na Pb Pb, ×1, 13.81, +6.8
C Na Pb Na Na Pt Mn Se Si Pt Na Pb Pb Pb, ×1, 13.61, +5.1
C Na Pb Na Na Pt Mn Se Si Pt Pb Pb Pb Na, ×1, 13.67, +5.8
C Na Pb Na Na Pt Si Se Mn Pt Na Pb Pb Pb, ×1, 13.74, +3.6
C Na Pb Na Na Mn Pt Se Pt Si Na Pb Pb Pb, ×1, 13.66, +6.6
C Pb Na Na Na Mn Pt Se Pt Si Na Pb Pb Pb, ×1, 13.79, +7.9
C Na Na Na Pb Mn Pt Se Pt Si Pb Na Pb Pb, ×1, 13.82, +2.8
C Na Pb Na Na Mn Pt Se Si Pt Pb Na Pb Pb, ×1, 13.45, +8.3
C Na Na Na Pb Mn Pt Se Si Pt Na Pb Pb Pb, ×1, 13.45, +5.4
C Pb Na Na Na Mn Pt Se Si Pt Pb Na Pb Pb, ×1, 13.51, +8.0
C Na Pb Na Na Pt Pt Se Mn Si Pb Na Pb Pb, ×1, 13.73, +8.6
C Pb Na Na Na Si Pt Se Pt Mn Na Pb Pb Pb, ×1, 13.73, +7.6
C Na Pb Na Na Mn Si Se Pt Pt Pb Na Pb Pb, ×1, 13.40, +6.0
C Na Na Na Pb Si Mn Se Pt Pt Pb Pb Na Pb, ×1, 13.71, +7.2
C Na Na Na Pb Si Pt Se Pt Mn Pb Na Pb Pb, ×1, 13.82, +2.3
C Na Pb Na Na Si Pt Se Pt Mn Na Pb Pb Pb, ×1, 13.53, +6.0
C Pb Na Na Na Mn Si Se Pt Pt Pb Na Pb Pb, ×1, 13.84, +5.7
C Na Na Na Pb Mn Si Se Pt Pt Na Pb Pb Pb, ×1, 13.63, +4.2
C Na Pb Na Na Pt Mn Se Pt Si Pb Na Pb Pb, ×1, 13.53, +8.0
C Na Pb Na Na Pt Pt Se Si Mn Na Pb Pb Pb, ×1, 13.51, +5.7
C Na Na Na Na Mn Si Se Pt Pt Pb Pb Pb Pb, ×1, 13.66, +0.4
C Na Na Na Na Pt Mn Se Pt Si Pb Pb Pb Pb, ×1, 13.93, +5.0
C Na Na Na Pb Pt Pt Se Si Mn Pb Na Pb Pb, ×1, 13.78, +7.2
C Na Na Na Na Mn Pt Se Si Pt Pb Pb Pb Pb, ×1, 13.48, +1.6
C Na Na Na Pb Mn Pt Se Pt Si Pb Pb Na Pb, ×1, 13.93, +7.5
C Na Pb Na Na Pt Si Se Pt Mn Na Pb Pb Pb, ×1, 13.81, +4.7
C Na Na Na Pb Pt Si Se Pt Mn Pb Na Pb Pb, ×1, 13.98, +4.2
C Na Pb Na Pb Mn Pt Se Si Pt Na Na Pb Pb, ×1, 13.51, +8.1
C Na Na Na Na Pt Pt Se Mn Si Pb Pb Pb Pb, ×1, 13.76, +5.7
C Pb Na Na Na Pt Si Se Pt Mn Na Pb Pb Pb, ×1, 14.00, +7.1
C Na Pb Na Na Si Pt Se Mn Pt Na Pb Pb Pb, ×1, 13.47, +5.0
C Na Pb Na Na Si Pt Se Mn Pt Pb Pb Pb Na, ×1, 13.57, +3.2
C Pb Na Na Na Si Pt Se Mn Pt Na Pb Pb Pb, ×1, 13.70, +8.2
C Pb Na Na Na Pt Pt Se Mn Si Pb Pb Na Pb, ×1, 13.90, +7.9
C Na Na Na Pb Si Pt Se Mn Pt Pb Na Pb Pb, ×1, 13.68, +2.4
C Na Pb Na Na Si Mn Se Pt Pt Na Pb Pb Pb, ×1, 13.54, +4.3
C Pb Na Na Na Mn Si Se Pt Pt Pb Pb Na Pb, ×1, 13.82, +2.8
C Na Pb Na Na Si Mn Se Pt Pt Pb Pb Pb Na, ×1, 13.60, +8.4
C Na Pb Na Na Pt Mn Se Pt Si Pb Pb Na Pb, ×1, 13.60, +8.2
C Na Pb Na Na Mn Si Se Pt Pt Pb Pb Na Pb, ×1, 13.34, +4.2
C Pb Na Na Na Si Mn Se Pt Pt Na Pb Pb Pb, ×1, 13.81, +6.0
C Na Na Na Pb Si Mn Se Pt Pt Pb Na Pb Pb, ×1, 13.91, +2.4
C Pb Na Na Na Mn Pt Se Pt Si Pb Na Pb Pb, ×1, 13.77, +7.1
C Na Na Na Pb Mn Pt Se Pt Si Na Pb Pb Pb, ×1, 13.50, +6.9
C Na Pb Na Na Pt Si Se Pt Mn Pb Pb Na Pb, ×1, 13.48, +6.1
C Na Na Na Na Si Pt Se Mn Pt Pb Pb Pb Pb, ×1, 13.44, +0.3
C Pb Na Na Na Pt Si Se Pt Mn Pb Pb Na Pb, ×1, 13.90, +3.8
C Na Pb Na Na Pt Mn Se Si Pt Pb Na Pb Pb, ×1, 13.62, +7.6
C Na Pb Na Na Pt Si Se Mn Pt Pb Na Pb Pb, ×1, 13.48, +6.6
C Na Na Na Na Si Mn Se Pt Pt Pb Pb Pb Pb, ×1, 13.58, 0.0
C Pb Pb Na Na Mn Si Se Pt Pt Na Pb Na Pb, ×1, 13.83, +8.4
C Na Na Na Pb Pt Si Se Mn Pt Na Pb Pb Pb, ×1, 13.63, +8.0
C Na Na Na Pb Pt Mn Se Si Pt Na Pb Pb Pb, ×1, 13.63, +7.9
C Na Pb Na Na Si Pt Se Pt Mn Pb Na Pb Pb, ×1, 13.42, +8.2
C Pb Na Na Na Mn Si Se Pt Pt Na Pb Pb Pb, ×1, 13.84, +4.8
C Na Pb Na Na Si Mn Se Pt Pt Pb Pb Na Pb, ×1, 13.38, +4.7
C Na Na Na Pb Mn Si Se Pt Pt Pb Na Pb Pb, ×1, 14.02, +2.7
C Na Pb Na Na Pt Mn Se Pt Si Na Pb Pb Pb, ×1, 13.87, +6.2
C Na Na Na Na Pt Pt Se Si Mn Pb Pb Pb Pb, ×1, 13.59, +5.9
C Pb Na Na Na Si Pt Se Pt Mn Pb Na Pb Pb, ×1, 13.71, +5.9
C Na Pb Na Na Mn Si Se Pt Pt Pb Pb Pb Na, ×1, 13.61, +8.5
C Na Na Na Pb Pt Mn Se Pt Si Pb Na Pb Pb, ×1, 13.90, +4.5
C Pb Na Na Na Si Mn Se Pt Pt Pb Pb Na Pb, ×1, 13.71, +3.8
C Na Pb Na Na Mn Si Se Pt Pt Na Pb Pb Pb, ×1, 13.64, +3.0
C Na Na Na Pb Si Pt Se Pt Mn Na Pb Pb Pb, ×1, 13.46, +6.4
C Pb Na Na Na Pt Mn Se Pt Si Na Pb Pb Pb, ×1, 14.04, +8.5
C Na Na Na Pb Mn Pt Se Si Pt Pb Na Pb Pb, ×1, 13.67, +3.9
C Na Pb Na Na Si Pt Se Mn Pt Pb Pb Na Pb, ×1, 13.45, +7.4
C Na Pb Na Na Pt Pt Se Mn Si Na Pb Pb Pb, ×1, 13.73, +6.3
C Na Na Na Pb Pt Pt Se Mn Si Pb Na Pb Pb, ×1, 13.84, +6.6
C Pb Na Na Na Si Pt Se Mn Pt Pb Pb Na Pb, ×1, 13.62, +7.0
C Na Pb Na Na Mn Pt Se Si Pt Na Pb Pb Pb, ×1, 13.53, +5.6
C Na Pb Na Na Mn Pt Se Si Pt Pb Pb Pb Na, ×1, 13.59, +4.5
C Na Na Na Na Pt Si Se Pt Mn Pb Pb Pb Pb, ×1, 13.83, +4.0
C Na Pb Na Na Mn Pt Se Pt Si Pb Pb Na Pb, ×1, 13.57, +8.8
C Pb Na Na Na Pt Si Se Pt Mn Pb Na Pb Pb, ×1, 13.98, +6.6
C Pb Na Na Na Mn Pt Se Pt Si Pb Pb Na Pb, ×1, 13.81, +4.6
C Na Pb Na Na Pt Si Se Pt Mn Pb Na Pb Pb, ×1, 13.46, +6.3
C Na Na Na Na Si Pt Se Pt Mn Pb Pb Pb Pb, ×1, 13.58, +2.2
C Pb Na Na Na Pt Si Se Mn Pt Pb Pb Na Pb, ×1, 13.89, +6.4
C Na Pb Na Na Pt Pt Se Si Mn Pb Na Pb Pb, ×1, 13.63, +7.7
C Na Pb Na Na Pt Mn Se Si Pt Pb Pb Na Pb, ×1, 13.48, +8.6
Se Na Na Na Pb Si Pt C Pt Mn Pb Na Pb Pb, ×1, 13.81, +8.0
C Na Pb Na Na Pt Si Se Mn Pt Pb Pb Na Pb, ×1, 13.46, +5.6
C Pb Na Na Na Si Mn Se Pt Pt Pb Na Pb Pb, ×1, 13.68, +5.1
C Na Na Na Na Pt Mn Se Si Pt Pb Pb Pb Pb, ×1, 13.62, +4.3
C Pb Na Na Na Si Pt Se Pt Mn Pb Pb Na Pb, ×1, 13.69, +4.6
C Na Na Na Pb Pt Mn Se Pt Si Pb Pb Na Pb, ×1, 14.14, +8.3
C Na Na Na Na Pt Si Se Mn Pt Pb Pb Pb Pb, ×1, 13.71, +2.9
C Na Na Na Pb Si Mn Se Pt Pt Na Pb Pb Pb, ×1, 13.55, +4.4
C Na Pb Na Na Si Mn Se Pt Pt Pb Na Pb Pb, ×1, 13.39, +7.0
C Na Pb Na Na Si Pt Se Pt Mn Pb Pb Na Pb, ×1, 13.38, +6.8
C Na Na Na Pb Mn Si Se Pt Pt Pb Pb Na Pb, ×1, 13.86, +7.4
C Pb Na Na Na Si Pt Se Mn Pt Pb Na Pb Pb, ×1, 13.56, +6.7
Se Na Na Na Pb Mn Pt C Pt Si Pb Na Pb Pb, ×1, 13.96, +7.7
C Na Na Na Pb Si Pt Se Mn Pt Na Pb Pb Pb, ×1, 13.44, +5.6
C Na Pb Na Na Si Pt Se Mn Pt Pb Na Pb Pb, ×1, 13.40, +6.9
C Na Na Na Na Mn Pt Se Pt Si Pb Pb Pb Pb, ×1, 13.74, +3.5

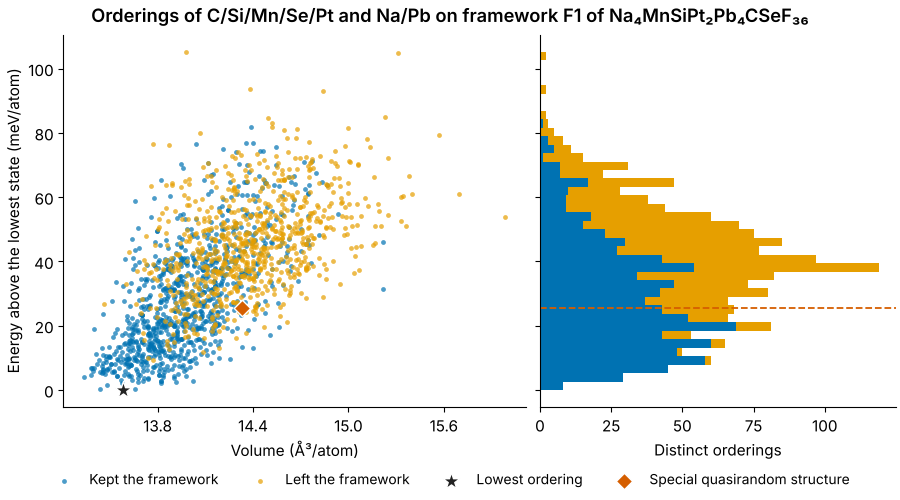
A sample of 1,667 orderings of C/Si/Mn/Se/Pt and Na/Pb in the 50-atom cell of framework F1, weighted towards low energies, lies from 0.0 to +105.3 meV/atom once relaxed. The special quasirandom structure lies at +25.6. In 773 the atoms left the framework.
